# The electronic properties of each polymorph of Ti2Si3Se9O

The nominal charges in Ti2Si3Se9O are Ti +4, Si +4, Se -2 and O -2. A search with a learned interatomic potential found its low states, of which a few were chosen to stand for the rest. The states were relaxed in DFT (VASP 6.6.1, r²SCAN+rVV10, PAW, a cutoff of 600 eV, no spin-orbit coupling and no U), keeping their symmetry. They were picked by the potential's energies, as the lowest states of the close polymorphs and of some unlike ones, with samples of the orderings, so some low states are left out. The relaxations used a coarser k-mesh than the final energies and bands. Spins started parallel, so other magnetic orders weren't tried here. A structure is given by its space group, its conventional cell in Å and degrees, and one atom of each site, with its Wyckoff position and fractional coordinates. Wave vectors and meshes refer to the primitive cell that was calculated, which isn't always the one printed. An atom's neighbours are those within 1.2 times the distance of its nearest, with each distance scaled by the two atoms' covalent radii, and any within the sum of those radii.

The states, with their space group (at a looser tolerance than in the listed structures), their energy in meV per atom above the lowest in DFT and in the learned potential, their volume in Å³/atom, and their r²SCAN+rVV10 gap in eV:
F1-1 (one ordering of polymorph F1), Cm: 0.0, 0.0, 23.93, 0.00
F2-1 (one ordering of polymorph F2), P1: +3.7, +4.2, 24.02, 0.05
F1-9 (an ordering of polymorph F1), Cm: +3.8, +4.4, 24.01, 0.07
S4 (an ordered state), Cm: +4.3, +4.5, 24.02, 0.36 (0.98 in the hybrid)
S2 (an ordered state), P1: +4.7, +3.7, 23.98, 0.22 (0.80 in the hybrid)
S7 (an ordered state), P1: +5.5, +5.7, 23.95, 0.45 (1.06 in the hybrid)
F2-5 (an ordered state), P1: +5.7, +6.7, 24.12, metal
F2-3 (an ordering of polymorph F2), P1: +5.8, +5.7, 24.14, 0.12 (0.72 in the hybrid)
F3-1 (one ordering of polymorph F3), Cm: +6.1, +6.5, 24.14, 0.36 (0.99 in the hybrid)
S13 (an ordered state), P1: +7.2, +7.2, 24.15, 0.06
S20 (an ordered state), P1: +7.8, +7.6, 24.17, 0.07
S11 (an ordered state), P1: +7.9, +7.0, 24.02, 0.22 (0.81 in the hybrid)
F2-18 (an ordering of polymorph F2), P1: +9.2, +9.2, 23.96, 0.03
F2-68 (an ordering of polymorph F2), P1: +13.4, +13.6, 24.34, 0.03
S107 (an ordered state), P-1: +14.6, +14.3, 25.77, 0.04
S679 (an ordered state), P1: +33.1, +32.9, 25.71, 0.02, spin-polarised
F1-SQS (a special quasirandom structure of polymorph F1), P1: +107.7, +122.5, 24.61, 0.04
The hybrid's share of exact exchange is 1/ε∞. For S2, F2-3, S7, F3-1 and S11 it was taken from another low structure's ε∞. Any other ordering takes its framework's.

The polymorphs in DFT, with the static energy of the lowest state calculated for each, in meV per atom above the lowest of all and then against the competing mixture:
F1: 0.0, +78.7
F2: +3.7, +82.4
S4: +4.3, +83.0
S2: +4.7, +83.4
S7: +5.5, +84.2
F2-5: +5.7, +84.4
F3: +6.1, +84.8
S13: +7.2, +85.8
S20: +7.8, +86.5
S11: +7.9, +86.6
S107: +14.6, +93.3
S679: +33.1, +111.8
In static DFT Ti2Si3Se9O lies 78.7 meV/atom above SiSe2, SiO2 and TiSe2, which are DFT's lowest mixture of the solids that the potential put in a mixture at any temperature. With the potential's free energies shifted by DFT, the lowest polymorph with DFT and its free energy above the products in meV per atom are F1 at +78.9 at 100 K, F1 at +79.4 at 300 K, F1 at +79.8 at 450 K, F1 at +80.1 at 600 K and F1 at +80.7 at 900 K. On that basis, at 100, 300, 450, 600 and 900 K Ti2Si3Se9O is unstable, and would split into SiO2, SiSe2 and TiSe2.

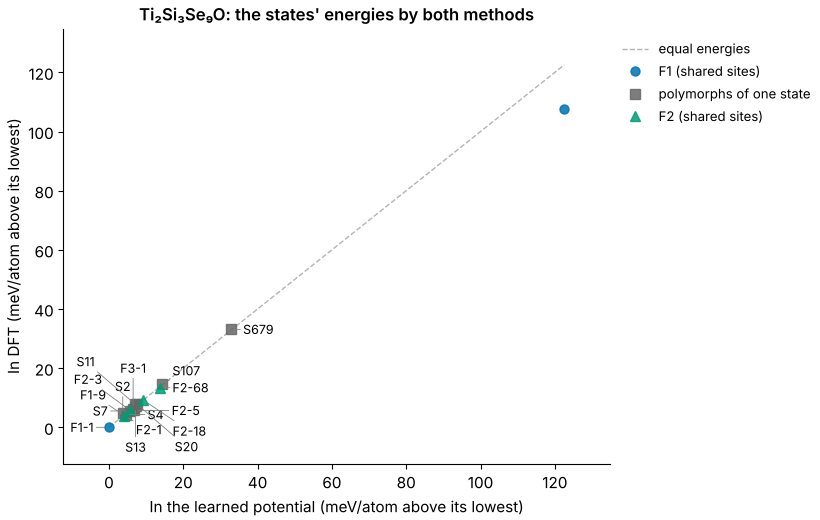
The static energies of the 17 states relaxed in r²SCAN+rVV10 against the learned potential's, by polymorph. Both put F1-1 lowest. After a common shift the two differ by 3.5 meV/atom, as a root mean square.

## Each polymorph's properties

Each polymorph has its own properties, averaged over its own orderings and no others. An ordering's share is the potential's, for all the orderings that it stands for, times the Boltzmann factor of what DFT changes in the energy of its cell. Where one ordering's DFT energy is rough, its polymorph keeps the potential's shares, and DFT moves no weight. An error of 1 meV per atom in a large cell is several kT, so DFT's shares can fall on one ordering by chance, and the average under the potential's own shares follows in brackets. The spread is that over the orderings. The polymorphs' properties are for static structures, with no thermal expansion and no shift of the gap by vibrations.

Polymorph F1 at 100 K: F1-1 100%. That is 1.0 effective orderings, and the weights are the potential's.
volume: 23.93 Å³/atom
r²SCAN+rVV10 gap: 0.000 eV
r²SCAN+rVV10 direct gap: 0.007 eV
mean inverse hole mass: 0.69 per electron mass
mean inverse electron mass: -0.22 per electron mass (negative, so the band's curvature isn't resolved)

Polymorph F1 at 200 K: F1-1 100%. That is 1.0 effective orderings, and the weights are the potential's.
volume: 23.93 Å³/atom, spread 0.00 (23.93)
r²SCAN+rVV10 gap: 0.000 eV, spread 0.000 (0.000)
r²SCAN+rVV10 direct gap: 0.007 eV, spread 0.000 (0.007)
mean inverse hole mass: 0.69 per electron mass, spread 0.00 (0.69)
mean inverse electron mass: -0.22 per electron mass, spread 0.01 (-0.22) (negative, so the band's curvature isn't resolved)

Polymorph F1 at 300 K: F1-1 100%. That is 1.0 effective orderings, and DFT moved 0.1% of the weight.
volume: 23.93 Å³/atom, spread 0.00 (23.93)
r²SCAN+rVV10 gap: 0.000 eV, spread 0.003 (0.000)
r²SCAN+rVV10 direct gap: 0.007 eV, spread 0.003 (0.007)
mean inverse hole mass: 0.69 per electron mass, spread 0.00 (0.69)
mean inverse electron mass: -0.22 per electron mass, spread 0.04 (-0.22) (negative, so the band's curvature isn't resolved)

Polymorph F1 at 450 K: F1-1 97%, F1-9 2.7%. That is 1.1 effective orderings, and DFT moved 1.5% of the weight.
volume: 23.93 Å³/atom, spread 0.01 (23.93)
r²SCAN+rVV10 gap: 0.002 eV, spread 0.011 (0.001)
r²SCAN+rVV10 direct gap: 0.009 eV, spread 0.010 (0.008)
mean inverse hole mass: 0.69 per electron mass, spread 0.01 (0.69)
mean inverse electron mass: -0.19 per electron mass, spread 0.18 (-0.21) (negative, so the band's curvature isn't resolved)

Polymorph F1 at 600 K: F1-1 89%, F1-9 11%. That is 1.2 effective orderings, and DFT moved 4.6% of the weight.
volume: 23.94 Å³/atom, spread 0.03 (23.93)
r²SCAN+rVV10 gap: 0.007 eV, spread 0.022 (0.004)
r²SCAN+rVV10 direct gap: 0.014 eV, spread 0.019 (0.011)
mean inverse hole mass: 0.68 per electron mass, spread 0.02 (0.69)
mean inverse electron mass: -0.11 per electron mass, spread 0.33 (-0.16) (negative, so the band's curvature isn't resolved)

Polymorph F1 at 750 K: F1-1 77%, F1-9 23%. That is 1.6 effective orderings, and DFT moved 7.5% of the weight.
volume: 23.95 Å³/atom, spread 0.04 (23.94)
r²SCAN+rVV10 gap: 0.016 eV, spread 0.029 (0.011)
r²SCAN+rVV10 direct gap: 0.021 eV, spread 0.026 (0.017)
mean inverse hole mass: 0.68 per electron mass, spread 0.02 (0.68)
mean inverse electron mass: 0.02 per electron mass, spread 0.45 (-0.06)

Polymorph F1 at 900 K: F1-1 64%, F1-9 36%. That is 1.9 effective orderings, and DFT moved 8.7% of the weight.
volume: 23.96 Å³/atom, spread 0.04 (23.95)
r²SCAN+rVV10 gap: 0.025 eV, spread 0.034 (0.019)
r²SCAN+rVV10 direct gap: 0.030 eV, spread 0.030 (0.024)
mean inverse hole mass: 0.67 per electron mass, spread 0.03 (0.68)
mean inverse electron mass: 0.16 per electron mass, spread 0.52 (0.07)

Polymorph F1 at 1050 K: F1-1 53%, F1-9 47%. That is 2.0 effective orderings, and DFT moved 8.5% of the weight.
volume: 23.97 Å³/atom, spread 0.04 (23.96)
r²SCAN+rVV10 gap: 0.033 eV, spread 0.035 (0.027)
r²SCAN+rVV10 direct gap: 0.037 eV, spread 0.031 (0.031)
mean inverse hole mass: 0.66 per electron mass, spread 0.03 (0.67)
mean inverse electron mass: 0.28 per electron mass, spread 0.54 (0.19)

Polymorph F1 at 1200 K: F1-9 56%, F1-1 44%. That is 2.0 effective orderings, and DFT moved 7.6% of the weight.
volume: 23.97 Å³/atom, spread 0.04 (23.97)
r²SCAN+rVV10 gap: 0.040 eV, spread 0.035 (0.034)
r²SCAN+rVV10 direct gap: 0.043 eV, spread 0.031 (0.038)
mean inverse hole mass: 0.66 per electron mass, spread 0.03 (0.66)
mean inverse electron mass: 0.38 per electron mass, spread 0.53 (0.30)

Polymorph F1 at 1500 K: F1-9 70%, F1-1 30%. That is 1.7 effective orderings, and DFT moved 5.4% of the weight.
volume: 23.99 Å³/atom, spread 0.04 (23.98)
r²SCAN+rVV10 gap: 0.049 eV, spread 0.032 (0.045)
r²SCAN+rVV10 direct gap: 0.051 eV, spread 0.029 (0.048)
mean inverse hole mass: 0.65 per electron mass, spread 0.02 (0.66)
mean inverse electron mass: 0.52 per electron mass, spread 0.49 (0.47)

Polymorph F1 at 1800 K: F1-9 78%, F1-1 22%. That is 1.5 effective orderings, and DFT moved 3.7% of the weight.
volume: 23.99 Å³/atom, spread 0.03 (23.99)
r²SCAN+rVV10 gap: 0.055 eV, spread 0.029 (0.052)
r²SCAN+rVV10 direct gap: 0.056 eV, spread 0.026 (0.054)
mean inverse hole mass: 0.65 per electron mass, spread 0.02 (0.65)
mean inverse electron mass: 0.61 per electron mass, spread 0.45 (0.57)

Polymorph S4, which is taken as one ordered structure:
volume: 24.02 Å³/atom
r²SCAN+rVV10 gap: 0.365 eV
r²SCAN+rVV10 direct gap: 0.365 eV
gap in the hybrid: 0.983 eV
mean inverse hole mass: 0.63 per electron mass
mean inverse electron mass: 1.06 per electron mass
framework's ε∞: 7.66

Polymorph S2, which is taken as one ordered structure:
volume: 23.98 Å³/atom
r²SCAN+rVV10 gap: 0.221 eV
r²SCAN+rVV10 direct gap: 0.221 eV
gap in the hybrid: 0.802 eV
mean inverse hole mass: 0.68 per electron mass
mean inverse electron mass: 1.10 per electron mass

Polymorph S7, which is taken as one ordered structure:
volume: 23.95 Å³/atom
r²SCAN+rVV10 gap: 0.451 eV
r²SCAN+rVV10 direct gap: 0.481 eV
gap in the hybrid: 1.064 eV
mean inverse hole mass: 0.77 per electron mass
mean inverse electron mass: 0.85 per electron mass

Polymorph F2-5, which is taken as one ordered structure:
volume: 24.12 Å³/atom
share that is metallic: 1.00
r²SCAN+rVV10 gap: 0.000 eV
density of states at the Fermi level: 0.069 per eV and atom

Polymorph F3, from its one ordering with a weight in DFT, F3-1:
volume: 24.14 Å³/atom
r²SCAN+rVV10 gap: 0.362 eV
r²SCAN+rVV10 direct gap: 0.378 eV
gap in the hybrid: 0.988 eV
mean inverse hole mass: 0.84 per electron mass
mean inverse electron mass: 0.89 per electron mass

Polymorph S13, which is taken as one ordered structure:
volume: 24.15 Å³/atom
r²SCAN+rVV10 gap: 0.059 eV
r²SCAN+rVV10 direct gap: 0.059 eV
mean inverse hole mass: 0.62 per electron mass
mean inverse electron mass: 1.07 per electron mass

Polymorph S20, which is taken as one ordered structure:
volume: 24.17 Å³/atom
r²SCAN+rVV10 gap: 0.068 eV
r²SCAN+rVV10 direct gap: 0.068 eV
mean inverse hole mass: 0.64 per electron mass
mean inverse electron mass: 1.10 per electron mass

Polymorph S11, which is taken as one ordered structure:
volume: 24.02 Å³/atom
r²SCAN+rVV10 gap: 0.220 eV
r²SCAN+rVV10 direct gap: 0.221 eV
gap in the hybrid: 0.807 eV
mean inverse hole mass: 0.76 per electron mass
mean inverse electron mass: 1.05 per electron mass

Polymorph S107, which is taken as one ordered structure:
volume: 25.77 Å³/atom
r²SCAN+rVV10 gap: 0.043 eV
r²SCAN+rVV10 direct gap: 0.045 eV
mean inverse hole mass: -0.90 per electron mass (negative, so the band's curvature isn't resolved)
mean inverse electron mass: 1.87 per electron mass

Polymorph S679, which is taken as one ordered structure:
volume: 25.71 Å³/atom
r²SCAN+rVV10 gap: 0.024 eV
r²SCAN+rVV10 direct gap: 0.025 eV
net moment: 0.044 μB/atom
mean inverse hole mass: 0.23 per electron mass
mean inverse electron mass: 0.98 per electron mass

The average r²SCAN+rVV10 gap of polymorph F1 at 300 K, as each ordering's share times its value:
F1-1: 0.9984 × 0.000 = 0.0000
F1-9: 0.0016 × 0.070 = 0.0001
The sum is 0.0001 over shares of 1.0000, which gives 0.000 eV.

The average r²SCAN+rVV10 gap of polymorph F1 at 900 K, as each ordering's share times its value:
F1-1: 0.6422 × 0.000 = 0.0000
F1-9: 0.3578 × 0.070 = 0.0250
The sum is 0.0250 over shares of 1.0000, which gives 0.025 eV.

The average r²SCAN+rVV10 gap of polymorph F2 at 300 K, as each ordering's share times its value:
F2-1: 0.9604 × 0.051 = 0.0489
F2-3: 0.0393 × 0.121 = 0.0048
The sum is 0.0536 over shares of 0.9997, which gives 0.054 eV.

The average r²SCAN+rVV10 gap of polymorph F2 at 900 K, as each ordering's share times its value:
F2-1: 0.5246 × 0.051 = 0.0267
F2-3: 0.3520 × 0.121 = 0.0426
F2-18: 0.1041 × 0.031 = 0.0032
F2-68: 0.0192 × 0.035 = 0.0007
The sum is 0.0732 over shares of 0.9999, which gives 0.073 eV.

The mean density of states of polymorph F1 at 300 K, per eV and atom, every 0.2 eV from -8 eV, with each ordering's valence top or Fermi level at 0:
0.11 0.01 0.09 0.17 0.07 0.14 0.22 0.23 0.27 0.30 0.23 0.41 0.29 0.51 0.52 0.57 0.45 0.58 0.58 0.69 0.75 0.63 0.74 0.84 0.83 0.85 0.81 0.81 0.86 0.76 0.85 0.66 0.55 0.54 0.49 0.46 0.32 0.18 0.11 0.05 0.07 0.17 0.33 0.29 0.44 0.53 0.59 0.58 0.61 0.53 0.59 0.47 0.66 0.56 0.61 0.57 0.61 0.61 0.50 0.52 0.41 0.42

The mean density of states of polymorph F1 at 900 K, per eV and atom, every 0.2 eV from -8 eV, with each ordering's valence top or Fermi level at 0:
0.11 0.01 0.09 0.16 0.09 0.14 0.20 0.24 0.29 0.32 0.27 0.37 0.31 0.48 0.50 0.55 0.45 0.58 0.59 0.70 0.74 0.64 0.76 0.81 0.83 0.87 0.82 0.83 0.84 0.77 0.84 0.66 0.56 0.53 0.50 0.46 0.33 0.18 0.12 0.05 0.07 0.15 0.33 0.31 0.43 0.51 0.59 0.59 0.62 0.53 0.59 0.44 0.65 0.57 0.61 0.59 0.61 0.61 0.50 0.49 0.40 0.42

The mean density of states of polymorph F2 at 300 K, per eV and atom, every 0.2 eV from -8 eV, with each ordering's valence top or Fermi level at 0:
0.12 0.01 0.10 0.15 0.12 0.13 0.18 0.25 0.34 0.33 0.34 0.31 0.34 0.42 0.47 0.49 0.47 0.55 0.62 0.73 0.72 0.64 0.79 0.79 0.79 0.90 0.83 0.87 0.82 0.75 0.83 0.69 0.58 0.51 0.49 0.47 0.36 0.18 0.12 0.04 0.06 0.12 0.33 0.32 0.42 0.50 0.57 0.61 0.61 0.55 0.60 0.39 0.61 0.60 0.60 0.62 0.62 0.62 0.52 0.45 0.39

The mean density of states of polymorph F2 at 900 K, per eV and atom, every 0.2 eV from -8 eV, with each ordering's valence top or Fermi level at 0:
0.13 0.03 0.12 0.13 0.12 0.15 0.19 0.24 0.32 0.31 0.34 0.30 0.33 0.41 0.45 0.49 0.48 0.58 0.61 0.71 0.72 0.65 0.76 0.80 0.80 0.90 0.85 0.88 0.81 0.76 0.80 0.68 0.59 0.52 0.49 0.49 0.38 0.19 0.12 0.05 0.06 0.11 0.31 0.35 0.42 0.48 0.53 0.60 0.66 0.57 0.58 0.40 0.58 0.58 0.59 0.64 0.62 0.63 0.54 0.47 0.42

The mean density of states of polymorph F3 at 300 K, per eV and atom, every 0.2 eV from -8 eV, with each ordering's valence top or Fermi level at 0:
0.11 0.12 0.21 0.26 0.17 0.01 0.15 0.47 0.43 0.48 0.16 0.10 0.22 0.12 0.34 0.49 0.39 0.69 0.66 0.77 0.75 0.62 0.67 0.76 0.91 1.03 0.94 0.64 0.73 0.79 0.66 0.67 0.84 0.52 0.46 0.47 0.60 0.18 0.20 0.07 0.08 0.02 0.10 0.47 0.55 0.25 0.37 0.58 0.92 0.66 0.29 0.25 0.65 0.62 0.65 0.66 0.59 0.66 0.59 0.51 0.48 0.49 0.43 0.52 0.43 0.44

The mean density of states of polymorph F3 at 900 K, per eV and atom, every 0.2 eV from -8 eV, with each ordering's valence top or Fermi level at 0:
0.11 0.12 0.21 0.26 0.17 0.01 0.15 0.47 0.43 0.48 0.16 0.10 0.22 0.12 0.34 0.49 0.39 0.69 0.66 0.77 0.75 0.62 0.67 0.76 0.91 1.03 0.94 0.64 0.73 0.79 0.66 0.67 0.84 0.52 0.46 0.47 0.60 0.18 0.20 0.07 0.08 0.02 0.10 0.47 0.55 0.25 0.37 0.58 0.92 0.66 0.29 0.25 0.65 0.62 0.65 0.66 0.59 0.66 0.59 0.51 0.48 0.49 0.43 0.52 0.43 0.44

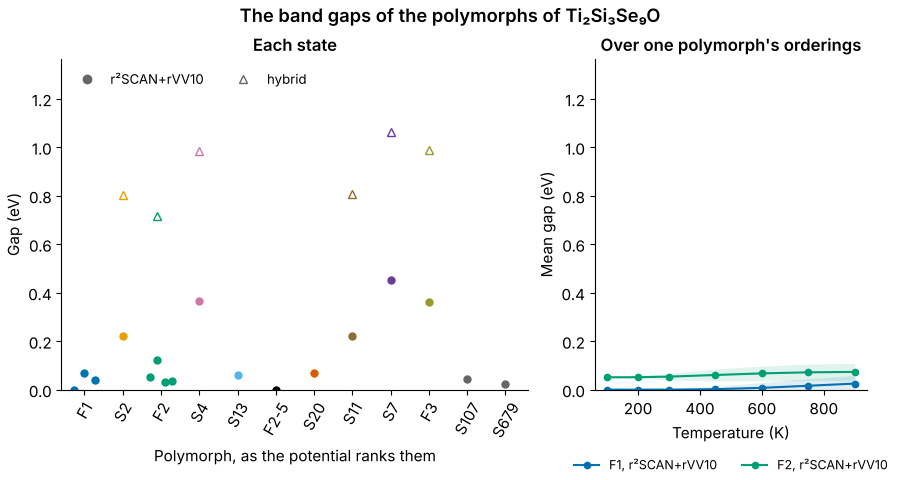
Left, the gaps of each polymorph's states that have DFT, with the hybrid's as triangles (a metal counts as 0); in r²SCAN+rVV10 F1 has 0.00 to 0.07 eV, counting the cell that began quasirandom. Right, each polymorph with shared sites averaged over its own static orderings alone, with their spread shaded. In r²SCAN+rVV10 F1 has 0.00 eV at 300 K and 0.03 at 900 K; F2 has 0.05 eV at 300 K and 0.07 at 900 K.

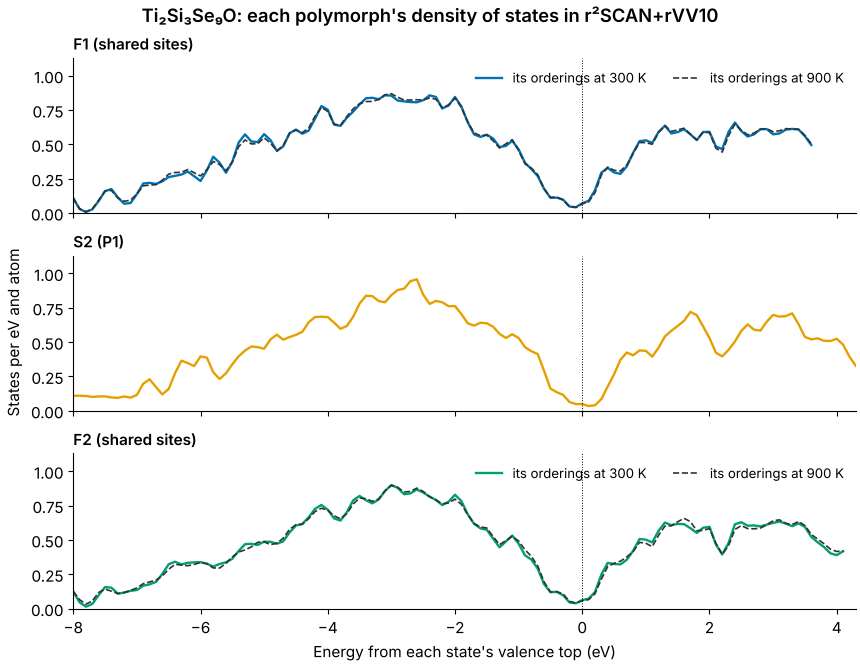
The density of states of F1, S2 and F2, the lowest 3 polymorphs in the potential at 300 K that have DFT. F1 and F2 are each averaged over its own static orderings, as weighted at 300 and 900 K. Each state's valence top is put at 0, and each is smeared by 0.1 eV.
